# Absorption with the atoms in motion: K2Na5Li19Cu4Ag2Cl32, polymorph F2

The nominal charges in K2Na5Li19Cu4Ag2Cl32 are K +1, Na +1, Li +1, Cu +1, Ag +1 and Cl -1.

## Absorption with the atoms in motion, of K2Na5Li19Cu4Ag2Cl32 in polymorph F2

Structure: F2-210 (P1), 64 atoms, which stands for 75% of the polymorph's weight at 300 K; these results are for that ordering alone

Displacing a supercell's atoms lets light drive transitions that the static crystal forbids, by momentum or by symmetry, and it shifts and smears the allowed ones. So the independent-particle spectrum of the main supercell of 128 atoms, from the calculation of the gap against temperature, is compared at rest and as displaced for 300 K. Each is VASP's, in r²SCAN+rVV10 at the held density, on a 3×3×2 mesh of 9 distinct wave vectors, with Gaussians of 0.1 eV. It is used up to 6.56 eV, within which the empty bands cover every transition. The density comes from one wave vector and the mesh need not have the crystal's symmetry, so directions that should be alike can differ a little.

### At rest

The least gap on the mesh is 2.5595 eV. VASP printed these diagonal components:

```
  frequency dependent IMAGINARY DIELECTRIC FUNCTION (independent particle, no local field effects) density-density
     E(ev)      X         Y         Z
    2.000000    0.000000    0.000000    0.000000
    2.100000    0.000000    0.000000    0.000000
    2.200000    0.000000    0.000000    0.000000
    2.300000    0.000013    0.000006    0.000001
    2.400000    0.000932    0.000476    0.000105
    2.500000    0.011889    0.006499    0.001351
    2.600000    0.037706    0.022913    0.004987
    2.700000    0.056283    0.046574    0.009723
    2.800000    0.066623    0.083330    0.017385
    2.900000    0.061170    0.151267    0.035204
    3.000000    0.081695    0.333551    0.054280
    3.100000    0.089037    0.337497    0.062997
    3.200000    0.081846    0.216396    0.069416
    3.300000    0.153516    0.231490    0.134588
    3.400000    0.222115    0.251768    0.193872
    3.500000    0.136861    0.178003    0.106018
    3.600000    0.082376    0.096324    0.068882
    3.700000    0.115396    0.057526    0.084693
    3.800000    0.124799    0.044707    0.079065
    3.900000    0.103635    0.085120    0.061987
    4.000000    0.109543    0.182827    0.053229
    4.100000    0.084942    0.216511    0.048442
    4.200000    0.067930    0.185436    0.094071
    4.300000    0.100616    0.229425    0.143679
    4.400000    0.214451    0.234453    0.178131
    4.500000    0.298017    0.247377    0.184204
    4.600000    0.247908    0.339622    0.164527
    4.700000    0.273609    0.386668    0.226220
    4.800000    0.312312    0.353685    0.313663
    4.900000    0.346113    0.418437    0.356011
    5.000000    0.354363    0.446266    0.427247
    5.100000    0.382771    0.460092    0.520410
    5.200000    0.448570    0.496958    0.599770
    5.300000    0.556030    0.534856    0.725161
    5.400000    0.751400    0.573299    0.800739
    5.500000    0.883529    0.661222    0.946489
    5.600000    0.949515    0.833245    1.050917
    5.700000    0.933589    0.913973    1.016081
    5.800000    0.958044    0.946214    1.057757
    5.900000    0.942828    0.963680    1.116500
    6.000000    0.973380    0.959657    1.063783
    6.100000    1.147235    1.016577    1.091734
    6.200000    1.344956    1.111262    1.194748
    6.300000    1.437427    1.352245    1.266314
    6.400000    1.376220    1.621425    1.208869
    6.500000    1.278045    1.487521    1.307960
```

### At 300 K, pattern 1, forward

The least gap on the mesh is 2.5439 eV. VASP printed these diagonal components:

```
  frequency dependent IMAGINARY DIELECTRIC FUNCTION (independent particle, no local field effects) density-density
     E(ev)      X         Y         Z
    2.000000    0.000000    0.000000    0.000000
    2.100000    0.000000    0.000000    0.000000
    2.200000    0.000000    0.000000    0.000000
    2.300000    0.000005    0.000017    0.000004
    2.400000    0.000261    0.000855    0.000220
    2.500000    0.002979    0.007826    0.002275
    2.600000    0.012837    0.024271    0.008862
    2.700000    0.031810    0.052913    0.018733
    2.800000    0.043121    0.087371    0.025135
    2.900000    0.048816    0.146486    0.026029
    3.000000    0.070697    0.265759    0.036398
    3.100000    0.088393    0.337270    0.051265
    3.200000    0.099740    0.240754    0.061934
    3.300000    0.154148    0.178026    0.096319
    3.400000    0.189853    0.216465    0.140888
    3.500000    0.145270    0.184531    0.122371
    3.600000    0.124926    0.119215    0.081749
    3.700000    0.163099    0.121667    0.113011
    3.800000    0.148662    0.123928    0.108257
    3.900000    0.140534    0.144080    0.084702
    4.000000    0.143639    0.202993    0.085241
    4.100000    0.145491    0.202630    0.103040
    4.200000    0.109142    0.180064    0.125739
    4.300000    0.110541    0.179512    0.162497
    4.400000    0.171064    0.199769    0.190655
    4.500000    0.201643    0.250554    0.211637
    4.600000    0.288607    0.313602    0.288463
    4.700000    0.348724    0.380230    0.338684
    4.800000    0.338442    0.412271    0.351588
    4.900000    0.350714    0.409609    0.362418
    5.000000    0.447204    0.447983    0.403463
    5.100000    0.565149    0.464710    0.455360
    5.200000    0.615498    0.475352    0.514746
    5.300000    0.688210    0.534416    0.582561
    5.400000    0.816171    0.617038    0.705416
    5.500000    0.931409    0.712871    0.906578
    5.600000    0.982719    0.806776    1.111076
    5.700000    1.083515    0.925525    1.208972
    5.800000    1.218893    1.006802    1.311744
    5.900000    1.272024    0.979587    1.301573
    6.000000    1.243167    1.000691    1.176837
    6.100000    1.235393    1.188739    1.120632
    6.200000    1.203887    1.287882    1.124970
    6.300000    1.151062    1.241457    1.143627
    6.400000    1.224417    1.186877    1.285882
    6.500000    1.235670    1.229401    1.478902
```

### At 300 K, pattern 1, reversed

The least gap on the mesh is 2.4963 eV. VASP printed these diagonal components:

```
  frequency dependent IMAGINARY DIELECTRIC FUNCTION (independent particle, no local field effects) density-density
     E(ev)      X         Y         Z
    2.000000    0.000000    0.000000    0.000000
    2.100000    0.000000    0.000000    0.000000
    2.200000    0.000001    0.000000    0.000000
    2.300000    0.000203    0.000050    0.000003
    2.400000    0.004984    0.001467    0.000185
    2.500000    0.026769    0.011453    0.002326
    2.600000    0.053649    0.037767    0.009834
    2.700000    0.068026    0.061457    0.020315
    2.800000    0.064985    0.066464    0.027959
    2.900000    0.084815    0.159453    0.036812
    3.000000    0.113437    0.279054    0.052352
    3.100000    0.120901    0.276337    0.087931
    3.200000    0.128221    0.256624    0.111980
    3.300000    0.136357    0.269721    0.130302
    3.400000    0.099009    0.172634    0.105430
    3.500000    0.082237    0.127561    0.067112
    3.600000    0.090174    0.142706    0.073193
    3.700000    0.094641    0.153099    0.079018
    3.800000    0.091408    0.137258    0.090643
    3.900000    0.083115    0.122220    0.096268
    4.000000    0.076335    0.115295    0.069579
    4.100000    0.109987    0.160894    0.085063
    4.200000    0.177974    0.218825    0.133927
    4.300000    0.235353    0.259498    0.171240
    4.400000    0.263240    0.268930    0.196546
    4.500000    0.256105    0.307299    0.202229
    4.600000    0.234723    0.336366    0.213420
    4.700000    0.280112    0.420278    0.254835
    4.800000    0.336026    0.561877    0.319988
    4.900000    0.438517    0.519282    0.443828
    5.000000    0.498149    0.526157    0.534942
    5.100000    0.514293    0.585623    0.620868
    5.200000    0.527916    0.598121    0.723837
    5.300000    0.622654    0.660745    0.770897
    5.400000    0.758636    0.714167    0.837301
    5.500000    0.836987    0.765138    0.886147
    5.600000    0.933467    0.802416    0.946833
    5.700000    1.009522    0.890810    1.022763
    5.800000    1.026712    0.990449    1.032101
    5.900000    1.044307    1.142403    1.047723
    6.000000    1.052939    1.212726    1.059554
    6.100000    1.066271    1.296831    1.075214
    6.200000    1.096407    1.245208    1.119527
    6.300000    1.183468    1.336992    1.230717
    6.400000    1.227436    1.351714    1.341825
    6.500000    1.208704    1.331532    1.464125
```

### At 300 K, pattern 2, forward

The least gap on the mesh is 2.5391 eV. VASP printed these diagonal components:

```
  frequency dependent IMAGINARY DIELECTRIC FUNCTION (independent particle, no local field effects) density-density
     E(ev)      X         Y         Z
    2.000000    0.000000    0.000000    0.000000
    2.100000    0.000000    0.000000    0.000000
    2.200000    0.000000    0.000000    0.000000
    2.300000    0.000034    0.000015    0.000001
    2.400000    0.001966    0.001339    0.000071
    2.500000    0.021623    0.022481    0.000944
    2.600000    0.066774    0.104001    0.004139
    2.700000    0.094695    0.188000    0.013483
    2.800000    0.074451    0.134568    0.038142
    2.900000    0.072309    0.112412    0.065621
    3.000000    0.111264    0.227487    0.065525
    3.100000    0.115344    0.291110    0.057898
    3.200000    0.115586    0.310490    0.080332
    3.300000    0.165295    0.282656    0.086618
    3.400000    0.199126    0.156989    0.087155
    3.500000    0.139888    0.108220    0.068822
    3.600000    0.082416    0.126677    0.051735
    3.700000    0.123646    0.144902    0.066022
    3.800000    0.161480    0.155287    0.086735
    3.900000    0.139000    0.149701    0.082382
    4.000000    0.111680    0.150958    0.087290
    4.100000    0.132105    0.166907    0.112411
    4.200000    0.192061    0.184785    0.139731
    4.300000    0.255283    0.217563    0.186481
    4.400000    0.254040    0.271554    0.204262
    4.500000    0.255682    0.285230    0.229445
    4.600000    0.257169    0.276588    0.261826
    4.700000    0.257519    0.363778    0.344706
    4.800000    0.288958    0.431098    0.399382
    4.900000    0.338994    0.516537    0.388586
    5.000000    0.370520    0.538115    0.417294
    5.100000    0.455918    0.509356    0.540323
    5.200000    0.555681    0.525642    0.674246
    5.300000    0.610374    0.602641    0.724585
    5.400000    0.698669    0.701029    0.827148
    5.500000    0.844495    0.800617    0.947870
    5.600000    0.944961    0.853975    1.042762
    5.700000    1.018879    0.905514    1.102811
    5.800000    1.084696    1.002603    1.110611
    5.900000    1.096161    1.062606    1.113480
    6.000000    1.070261    1.063149    1.126794
    6.100000    1.047758    1.060703    1.151351
    6.200000    1.111126    1.158703    1.250667
    6.300000    1.202652    1.252499    1.310872
    6.400000    1.241979    1.386326    1.327054
    6.500000    1.191570    1.422302    1.312485
```

### At 300 K, pattern 2, reversed

The least gap on the mesh is 2.1987 eV. VASP printed these diagonal components:

```
  frequency dependent IMAGINARY DIELECTRIC FUNCTION (independent particle, no local field effects) density-density
     E(ev)      X         Y         Z
    2.000000    0.000001    0.000010    0.000003
    2.100000    0.000041    0.000247    0.000093
    2.200000    0.000439    0.001823    0.000884
    2.300000    0.004616    0.011856    0.003543
    2.400000    0.023308    0.056830    0.006765
    2.500000    0.045263    0.128548    0.014520
    2.600000    0.044016    0.108269    0.035557
    2.700000    0.051742    0.047802    0.076175
    2.800000    0.083842    0.090897    0.109001
    2.900000    0.078486    0.110553    0.083800
    3.000000    0.139407    0.135550    0.089741
    3.100000    0.212628    0.251119    0.128671
    3.200000    0.128241    0.222654    0.087235
    3.300000    0.094166    0.169135    0.061275
    3.400000    0.110852    0.167893    0.079381
    3.500000    0.134768    0.120860    0.100846
    3.600000    0.140947    0.119507    0.110699
    3.700000    0.086904    0.123918    0.077323
    3.800000    0.064677    0.169461    0.072313
    3.900000    0.074030    0.193489    0.075446
    4.000000    0.090860    0.159868    0.084948
    4.100000    0.112661    0.167119    0.107613
    4.200000    0.124539    0.173464    0.136695
    4.300000    0.134487    0.179487    0.175232
    4.400000    0.157465    0.208611    0.177342
    4.500000    0.213920    0.266685    0.193838
    4.600000    0.287487    0.355095    0.217326
    4.700000    0.372817    0.420968    0.272236
    4.800000    0.446208    0.456265    0.381933
    4.900000    0.535923    0.463985    0.473676
    5.000000    0.585323    0.442983    0.510977
    5.100000    0.591126    0.472710    0.586272
    5.200000    0.662199    0.589710    0.687598
    5.300000    0.749024    0.653504    0.806578
    5.400000    0.905160    0.753973    0.968370
    5.500000    0.973752    0.841538    1.035772
    5.600000    0.989693    0.857485    1.010535
    5.700000    1.011823    0.938961    1.033548
    5.800000    1.039322    1.144424    1.109961
    5.900000    1.078667    1.148436    1.115495
    6.000000    1.145731    1.146590    1.136421
    6.100000    1.175086    1.259615    1.176216
    6.200000    1.178941    1.276392    1.255829
    6.300000    1.238620    1.250458    1.253969
    6.400000    1.297219    1.338474    1.294649
    6.500000    1.258535    1.338192    1.395051
```

### The onset and the weight

VASP's data file has the same curves more finely. Averaged over the three directions, over steps of 0.02 eV, and over each pair of arrangements, they are:

```
E (eV), at rest, pattern 1, pattern 2
2.10 0.0000 0.0000 0.0001
2.12 0.0000 0.0000 0.0001
2.14 0.0000 0.0000 0.0002
2.16 0.0000 0.0000 0.0002
2.18 0.0000 0.0000 0.0004
2.20 0.0000 0.0000 0.0005
2.22 0.0000 0.0000 0.0008
2.24 0.0000 0.0000 0.0011
2.26 0.0000 0.0000 0.0016
2.28 0.0000 0.0000 0.0024
2.30 0.0000 0.0000 0.0034
2.32 0.0000 0.0001 0.0047
2.34 0.0000 0.0002 0.0065
2.36 0.0001 0.0004 0.0088
2.38 0.0003 0.0008 0.0117
2.40 0.0005 0.0014 0.0151
2.42 0.0010 0.0022 0.0190
2.44 0.0017 0.0033 0.0235
2.46 0.0029 0.0048 0.0284
2.48 0.0045 0.0067 0.0336
2.50 0.0066 0.0090 0.0389
2.52 0.0092 0.0115 0.0440
2.54 0.0122 0.0144 0.0488
2.56 0.0154 0.0175 0.0531
2.58 0.0187 0.0209 0.0570
2.60 0.0218 0.0245 0.0605
2.62 0.0249 0.0283 0.0639
2.64 0.0279 0.0322 0.0674
2.66 0.0309 0.0359 0.0711
2.68 0.0341 0.0392 0.0749
2.70 0.0376 0.0422 0.0786
2.72 0.0413 0.0446 0.0820
2.74 0.0453 0.0465 0.0847
2.76 0.0491 0.0483 0.0867
2.78 0.0526 0.0501 0.0880
2.80 0.0558 0.0526 0.0884
2.82 0.0589 0.0560 0.0883
2.84 0.0624 0.0608 0.0877
2.86 0.0670 0.0671 0.0869
2.88 0.0737 0.0748 0.0866
2.90 0.0827 0.0838 0.0873
2.92 0.0946 0.0938 0.0900
2.94 0.1089 0.1044 0.0953
2.96 0.1250 0.1153 0.1037
2.98 0.1414 0.1261 0.1149
3.00 0.1563 0.1362 0.1282
3.02 0.1678 0.1451 0.1421
3.04 0.1745 0.1523 0.1551
3.06 0.1757 0.1573 0.1656
3.08 0.1714 0.1599 0.1727
3.10 0.1630 0.1602 0.1759
3.12 0.1522 0.1588 0.1755
3.14 0.1410 0.1562 0.1724
3.16 0.1315 0.1534 0.1676
3.18 0.1252 0.1511 0.1624
3.20 0.1228 0.1500 0.1575
3.22 0.1250 0.1503 0.1533
3.24 0.1317 0.1520 0.1500
3.26 0.1426 0.1547 0.1474
3.28 0.1568 0.1578 0.1452
3.30 0.1732 0.1607 0.1432
3.32 0.1902 0.1627 0.1414
3.34 0.2057 0.1631 0.1398
3.36 0.2173 0.1618 0.1381
3.38 0.2232 0.1587 0.1361
3.40 0.2221 0.1540 0.1335
3.42 0.2140 0.1481 0.1301
3.44 0.1997 0.1415 0.1259
3.46 0.1811 0.1347 0.1212
3.48 0.1606 0.1279 0.1165
3.50 0.1404 0.1216 0.1123
3.52 0.1222 0.1158 0.1091
3.54 0.1071 0.1110 0.1071
3.56 0.0955 0.1075 0.1060
3.58 0.0875 0.1056 0.1056
3.60 0.0827 0.1054 0.1053
3.62 0.0805 0.1071 0.1049
3.64 0.0804 0.1101 0.1043
3.66 0.0817 0.1139 0.1037
3.68 0.0837 0.1177 0.1034
3.70 0.0858 0.1207 0.1038
3.72 0.0875 0.1222 0.1053
3.74 0.0882 0.1222 0.1077
3.76 0.0875 0.1210 0.1110
3.78 0.0856 0.1189 0.1147
3.80 0.0828 0.1167 0.1183
3.82 0.0800 0.1148 0.1210
3.84 0.0779 0.1133 0.1226
3.86 0.0776 0.1124 0.1226
3.88 0.0795 0.1119 0.1213
3.90 0.0837 0.1118 0.1190
3.92 0.0898 0.1120 0.1164
3.94 0.0969 0.1123 0.1142
3.96 0.1041 0.1129 0.1130
3.98 0.1104 0.1139 0.1130
4.00 0.1151 0.1155 0.1144
4.02 0.1180 0.1179 0.1168
4.04 0.1192 0.1212 0.1202
4.06 0.1190 0.1252 0.1242
4.08 0.1180 0.1297 0.1286
4.10 0.1166 0.1345 0.1331
4.12 0.1152 0.1393 0.1378
4.14 0.1142 0.1440 0.1424
4.16 0.1136 0.1485 0.1473
4.18 0.1140 0.1529 0.1526
4.20 0.1159 0.1576 0.1586
4.22 0.1199 0.1627 0.1652
4.24 0.1263 0.1682 0.1722
4.26 0.1352 0.1741 0.1792
4.28 0.1460 0.1802 0.1858
4.30 0.1579 0.1864 0.1914
4.32 0.1699 0.1926 0.1959
4.34 0.1810 0.1987 0.1998
4.36 0.1911 0.2044 0.2035
4.38 0.2003 0.2099 0.2075
4.40 0.2090 0.2150 0.2123
4.42 0.2175 0.2197 0.2178
4.44 0.2258 0.2241 0.2237
4.46 0.2332 0.2284 0.2297
4.48 0.2391 0.2331 0.2354
4.50 0.2431 0.2383 0.2408
4.52 0.2450 0.2444 0.2460
4.54 0.2456 0.2516 0.2516
4.56 0.2459 0.2599 0.2581
4.58 0.2473 0.2691 0.2662
4.60 0.2508 0.2792 0.2760
4.62 0.2570 0.2901 0.2874
4.64 0.2656 0.3014 0.2999
4.66 0.2756 0.3132 0.3130
4.68 0.2859 0.3252 0.3260
4.70 0.2954 0.3371 0.3386
4.72 0.3034 0.3488 0.3510
4.74 0.3098 0.3598 0.3632
4.76 0.3153 0.3699 0.3754
4.78 0.3206 0.3788 0.3880
4.80 0.3266 0.3866 0.4006
4.82 0.3340 0.3936 0.4130
4.84 0.3428 0.4001 0.4248
4.86 0.3527 0.4065 0.4355
4.88 0.3632 0.4133 0.4449
4.90 0.3734 0.4208 0.4529
4.92 0.3828 0.4294 0.4595
4.94 0.3908 0.4394 0.4650
4.96 0.3975 0.4507 0.4695
4.98 0.4035 0.4632 0.4735
5.00 0.4094 0.4763 0.4776
5.02 0.4159 0.4895 0.4825
5.04 0.4237 0.5023 0.4893
5.06 0.4329 0.5141 0.4985
5.08 0.4433 0.5247 0.5109
5.10 0.4544 0.5343 0.5261
5.12 0.4659 0.5429 0.5436
5.14 0.4775 0.5509 0.5624
5.16 0.4893 0.5588 0.5813
5.18 0.5017 0.5670 0.5993
5.20 0.5152 0.5760 0.6157
5.22 0.5302 0.5863 0.6307
5.24 0.5470 0.5980 0.6448
5.26 0.5654 0.6115 0.6589
5.28 0.5850 0.6266 0.6741
5.30 0.6054 0.6433 0.6913
5.32 0.6259 0.6615 0.7110
5.34 0.6465 0.6807 0.7333
5.36 0.6669 0.7007 0.7576
5.38 0.6876 0.7211 0.7832
5.40 0.7085 0.7414 0.8090
5.42 0.7303 0.7617 0.8338
5.44 0.7532 0.7817 0.8565
5.46 0.7775 0.8014 0.8765
5.48 0.8034 0.8208 0.8934
5.50 0.8304 0.8398 0.9072
5.52 0.8580 0.8584 0.9183
5.54 0.8848 0.8766 0.9274
5.56 0.9091 0.8945 0.9353
5.58 0.9293 0.9125 0.9426
5.60 0.9442 0.9306 0.9499
5.62 0.9533 0.9489 0.9578
5.64 0.9571 0.9676 0.9665
5.66 0.9573 0.9864 0.9766
5.68 0.9558 1.0051 0.9883
5.70 0.9547 1.0235 1.0020
5.72 0.9556 1.0412 1.0177
5.74 0.9596 1.0578 1.0346
5.76 0.9668 1.0729 1.0519
5.78 0.9764 1.0862 1.0680
5.80 0.9873 1.0977 1.0817
5.82 0.9977 1.1076 1.0919
5.84 1.0060 1.1161 1.0983
5.86 1.0106 1.1231 1.1015
5.88 1.0109 1.1282 1.1024
5.90 1.0075 1.1311 1.1025
5.92 1.0018 1.1315 1.1028
5.94 0.9960 1.1297 1.1041
5.96 0.9924 1.1268 1.1067
5.98 0.9932 1.1246 1.1104
6.00 0.9993 1.1245 1.1149
6.02 1.0107 1.1279 1.1198
6.04 1.0265 1.1347 1.1252
6.06 1.0451 1.1440 1.1309
6.08 1.0650 1.1543 1.1375
6.10 1.0852 1.1637 1.1452
6.12 1.1060 1.1709 1.1546
6.14 1.1286 1.1755 1.1657
6.16 1.1542 1.1778 1.1784
6.18 1.1839 1.1788 1.1919
6.20 1.2171 1.1797 1.2052
6.22 1.2518 1.1819 1.2173
6.24 1.2848 1.1865 1.2275
6.26 1.3132 1.1937 1.2360
6.28 1.3354 1.2033 1.2436
6.30 1.3517 1.2146 1.2516
6.32 1.3641 1.2265 1.2612
6.34 1.3748 1.2381 1.2730
6.36 1.3854 1.2490 1.2867
6.38 1.3951 1.2594 1.3010
6.40 1.4018 1.2697 1.3141
6.42 1.4028 1.2804 1.3239
6.44 1.3968 1.2915 1.3293
6.46 1.3848 1.3028 1.3298
6.48 1.3703 1.3140 1.3261
6.50 1.3583 1.3247 1.3197
6.52 1.3532 1.3347 1.3126
```

Each is summed from zero, a row standing for 0.01 eV on either side, and the table gives the photon energy by which the area reaches each value. Areas are used since the mesh leaves spikes in the curve itself.

| Area under ε₂ from zero (eV) | Reached at rest by (eV) | At 300 K, pattern 1 (eV) | At 300 K, pattern 2 (eV) | Shift (meV) |
| --- | --- | --- | --- | --- |
| 0.01 | 2.812 | 2.796 | 2.621 | −103 ± 87 |
| 0.03 | 3.014 | 3.016 | 2.867 | −72 ± 75 |
| 0.1 | 3.431 | 3.470 | 3.366 | −13 ± 52 |
| 0.3 | 4.743 | 4.688 | 4.650 | −74 ± 19 |
| 1 | 5.837 | 5.770 | 5.733 | −86 ± 18 |

The area in each window, in eV, shows how the motion changes the absorption there.

| Window (eV) | At rest | At 300 K |
| --- | --- | --- |
| 2.0 to 2.5 | 0.0003 | 0.0021 ± 0.0016 |
| 2.5 to 3.0 | 0.0275 | 0.0334 ± 0.0061 |
| 3.0 to 3.5 | 0.0843 | 0.0749 ± 0.0011 |
| 3.5 to 4.0 | 0.0453 | 0.0564 ± 0.0006 |
| 4.0 to 4.5 | 0.0779 | 0.0870 ± 0.0001 |
| 4.5 to 5.0 | 0.1571 | 0.1803 ± 0.0025 |
| 5.0 to 5.5 | 0.2895 | 0.3241 ± 0.0090 |
| 5.5 to 6.0 | 0.4816 | 0.5161 ± 0.0011 |
| 6.0 to 6.5 | 0.6243 | 0.6094 ± 0.0045 |

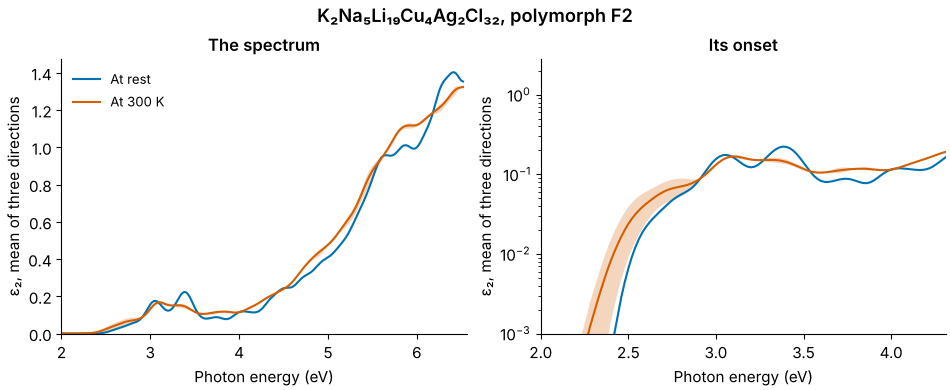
The imaginary part of the permittivity in a supercell of 128 atoms, at rest and displaced as at 300 K, on a linear and a logarithmic scale. The shading spans the two pairs of arrangements. Both curves have the same Gaussian smearing of 0.1 eV.

### Limits

The mesh's least gap at rest is 2.56 eV, against 2.49 eV at the wave vectors where the gap's shift is followed. A mesh this coarse can leave false peaks in either curve, and no finer one was tried.

The smallest areas can follow the smearing's tail and each arrangement's outermost levels, whose least gaps on the mesh are 2.54, 2.50, 2.54 and 2.20 eV. Those depend on the supercell's size, so these shifts aren't the gap's.

Electrons and holes don't interact, the gap is that of r²SCAN+rVV10, and spin–orbit coupling, thermal expansion and polar waves longer than the supercell are left out.

The bars are half the difference between two pairs of arrangements, and at least one in the last digit. They cover sampling alone, and two pairs can agree by chance.

The displacements are those of PET-MAD's harmonic phonons, and DFT's restoring work on them is 1.31 times the harmonic one.

### Wall time and hardware

VASP, r²SCAN+rVV10, self-consistent density and optical spectrum of a supercell of 128 atoms: a median of 112 min of wall time each (92 to 117 over 5 runs, to the nearest minute), on 60 virtual x86-64 CPUs of shared hosts, with one rank on each or on every other one
